# The orderings of TiRe6Si2O18 on framework F1

The nominal charges in TiRe6Si2O18 are Ti +4, Re +4, Si +4 and O -2. This lists ways in which its elements can be arranged on one framework, each relaxed, atoms and cell together. These energies come from a learned interatomic potential, not from DFT, and are for static structures at zero pressure.

Framework F1 was taken from state S2. In its cell of 54 atoms, Si and Ti share sites, which gives 15 arrangements. With the shared sites taken as alike it has space group P-31m, and 24 symmetry operations map the cell on itself. Symmetry leaves 3 distinct ones, and all were relaxed.

The mean cell, in Å and degrees: a 8.026, b 9.167, c 9.245, α 60.2, β 115.7, γ 90.0
Its other atoms, in fractional coordinates:
Re 0.331 0.751 0.998
Re 0.998 0.918 0.665
Re 0.998 0.086 0.331
Re 0.665 0.254 0.998
Re 0.665 0.419 0.665
Re 0.331 0.585 0.331
Re 0.331 0.254 0.998
Re 0.998 0.419 0.665
Re 0.998 0.585 0.331
Re 0.665 0.751 0.998
Re 0.665 0.918 0.665
Re 0.331 0.086 0.331
O 0.455 0.504 0.227
O 0.103 0.670 0.893
O 0.770 0.847 0.542
O 0.208 0.833 0.102
O 0.893 0.990 0.789
O 0.226 0.997 0.771
O 0.121 0.838 0.559
O 0.770 0.007 0.225
O 0.437 0.181 0.877
O 0.875 0.166 0.437
O 0.560 0.324 0.121
O 0.894 0.334 0.103
O 0.789 0.172 0.894
O 0.438 0.339 0.559
O 0.103 0.514 0.207
O 0.541 0.500 0.769
O 0.226 0.657 0.454
O 0.558 0.665 0.436
O 0.453 0.007 0.225
O 0.103 0.172 0.894
O 0.770 0.347 0.542
O 0.207 0.334 0.103
O 0.894 0.490 0.789
O 0.226 0.500 0.769
O 0.120 0.339 0.559
O 0.770 0.504 0.227
O 0.436 0.680 0.874
O 0.876 0.665 0.436
O 0.559 0.823 0.119
O 0.893 0.833 0.102
O 0.789 0.670 0.893
O 0.436 0.838 0.559
O 0.103 0.014 0.207
O 0.543 0.997 0.771
O 0.226 0.156 0.454
O 0.560 0.166 0.437
The shared sites:
1 0.998 0.002 0.998
2 0.665 0.335 0.332
3 0.331 0.669 0.664
4 0.998 0.502 0.998
5 0.664 0.836 0.330
6 0.332 0.168 0.665

Each line gives the elements on the shared sites in that order, the space group before relaxing if it isn't P1, the number of arrangements that symmetry makes the same as this one, the relaxed volume in Å³/atom, and the energy in meV per atom above the lowest state of TiRe6Si2O18 that the search found. 

Si Si Si Ti Ti Si, C2/m, ×6, 9.47, +22.0
Si Si Ti Ti Si Si, C2/m, ×6, 9.46, +14.7
Ti Si Si Ti Si Si, P-3m1, ×3, 9.47, +19.2

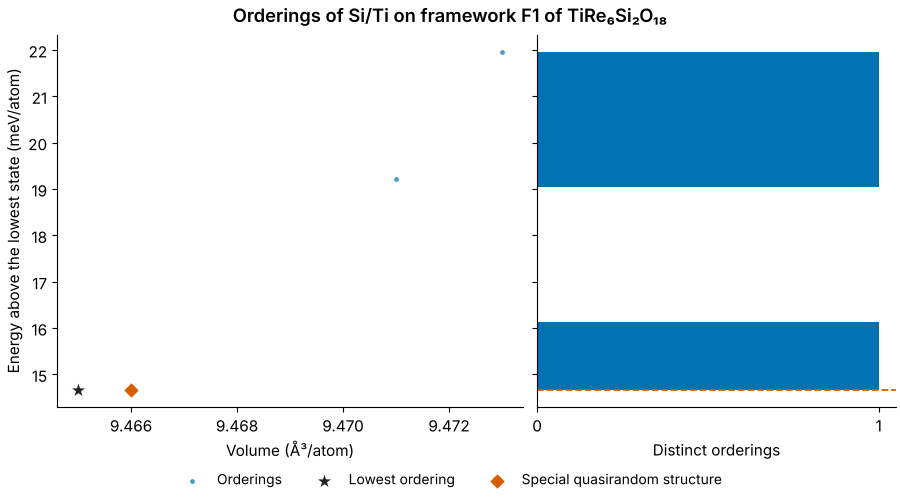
The 3 distinct orderings of Si/Ti in the 54-atom cell of framework F1 lie from +14.7 to +22.0 meV/atom once relaxed. The special quasirandom structure lies at +14.7. The mean over all arrangements is +18.5.
